# Inelastic neutron scattering: SrCoCu3O4, polymorph S73

The nominal charges in SrCoCu3O4 are Sr +2, Co +3, Cu +1 and O -2.

The phonons here are calculated in the learned interatomic potential that was used for the structure search.

A neutron that creates a phonon loses that phonon's energy, so the scattering at each momentum transfer Q maps the spectrum. For one mode of angular frequency ω and eigenvector e, the strength is |Σ b·exp(−Q·U·Q/2)·(Q·e)/√m|²·(n + 1)·ħ/(2ω). Σ runs over the primitive cell's N atoms, b is the natural element's coherent scattering length in pymatgen's table, U the atom's mean square displacement, m its mass and n the mode's occupation. The dynamical matrix is taken at Q with the atoms' positions in its phases, so e already holds the phase factor through which the atoms interfere. S(Q, E) is the sum of the strengths in an energy bin, averaged over the directions of Q, and divided by N and by the bin's width. Modes under 0.1 THz are left out.

## Polymorph S73

The phonons are the learned potential's, from a supercell of 2844 atoms. In each of 40 shells of Q, 0.25 1/Å thick, 100 vectors were drawn at random. The table gives S(Q, E) in thousandths of fm² per meV and atom, averaged over ranges of Q in 1/Å. Empty rows are skipped. Below the optical modes the scattering comes from few of the vectors, and is the least sure. Warming fills the low modes, but its thermal factor also weakens every one-phonon line, so the warm spectrum can lie under the cold one at high energies.

| Energy (meV) | 20 K, Q 0 to 2 | 20 K, Q 2 to 4 | 20 K, Q 4 to 6 | 20 K, Q 6 to 8 | 20 K, Q 8 to 10 | 300 K, Q 2 to 10 |
| --- | --- | --- | --- | --- | --- | --- |
| 0.0 to 2.3 | 0.3 | 23.8 | 29.7 | 36.3 | 77.5 | 229.2 |
| 2.3 to 4.5 | 2.4 | 38.5 | 104.9 | 183.8 | 332.1 | 522.6 |
| 4.5 to 6.8 | 3.6 | 53.1 | 145.5 | 259.8 | 368.5 | 499.6 |
| 6.8 to 9.0 | 4.7 | 47.7 | 128.9 | 224.9 | 315.8 | 335.6 |
| 9.0 to 11.3 | 5.4 | 42.1 | 108.3 | 203.0 | 274.4 | 238.3 |
| 11.3 to 13.6 | 7.8 | 54.8 | 145.1 | 269.5 | 377.3 | 272.3 |
| 13.6 to 15.8 | 5.7 | 42.8 | 111.5 | 205.8 | 287.5 | 182.3 |
| 15.8 to 18.1 | 2.4 | 23.5 | 59.6 | 109.6 | 163.1 | 91.4 |
| 18.1 to 20.4 | 2.7 | 25.6 | 62.3 | 122.1 | 165.0 | 83.2 |
| 20.4 to 22.6 | 1.4 | 10.9 | 28.4 | 49.8 | 68.9 | 34.8 |
| 22.6 to 24.9 | 0.5 | 4.6 | 11.1 | 19.7 | 27.7 | 13.0 |
| 24.9 to 27.1 | 1.0 | 7.3 | 18.6 | 37.1 | 48.7 | 21.4 |
| 27.1 to 29.4 | 1.2 | 9.1 | 24.4 | 45.3 | 60.3 | 25.1 |
| 29.4 to 31.7 | 1.9 | 12.4 | 32.9 | 59.1 | 77.8 | 28.4 |
| 31.7 to 33.9 | 0.0 | 0.0 | 0.1 | 0.1 | 0.1 | 0.1 |
| 36.2 to 38.4 | 1.3 | 8.0 | 21.9 | 39.2 | 58.8 | 23.0 |
| 38.4 to 40.7 | 0.9 | 6.6 | 16.2 | 29.3 | 43.2 | 16.7 |
| 40.7 to 43.0 | 0.3 | 2.1 | 5.3 | 10.4 | 11.4 | 4.7 |
| 43.0 to 45.2 | 1.5 | 8.9 | 23.2 | 40.2 | 61.5 | 21.2 |
| 45.2 to 47.5 | 0.2 | 1.0 | 2.5 | 4.5 | 8.7 | 2.6 |
| 49.7 to 52.0 | 1.3 | 8.0 | 19.9 | 37.4 | 52.4 | 16.6 |
| 52.0 to 54.3 | 0.4 | 2.9 | 7.1 | 12.9 | 18.7 | 5.8 |
| 54.3 to 56.5 | 0.2 | 1.1 | 2.7 | 4.5 | 7.5 | 2.3 |
| 56.5 to 58.8 | 1.0 | 6.5 | 16.2 | 29.5 | 39.9 | 13.4 |
| 58.8 to 61.1 | 0.5 | 2.5 | 7.8 | 12.9 | 19.5 | 6.1 |
| 61.1 to 63.3 | 0.8 | 6.0 | 14.3 | 24.3 | 36.5 | 12.3 |
| 63.3 to 65.6 | 1.2 | 7.4 | 18.9 | 33.1 | 51.7 | 16.2 |
| 65.6 to 67.8 | 0.7 | 4.8 | 11.4 | 20.1 | 30.8 | 9.6 |
| 67.8 to 70.1 | 1.1 | 6.3 | 16.3 | 26.2 | 42.8 | 12.9 |
| 70.1 to 72.4 | 0.3 | 1.9 | 5.9 | 8.9 | 16.5 | 4.4 |
| 72.4 to 74.6 | 0.8 | 6.2 | 15.9 | 29.0 | 43.0 | 14.8 |
| 74.6 to 76.9 | 0.3 | 1.7 | 4.1 | 7.3 | 11.2 | 3.8 |
| 76.9 to 79.1 | 0.3 | 2.3 | 5.3 | 9.4 | 14.7 | 4.3 |
| 79.1 to 81.4 | 0.2 | 1.2 | 3.2 | 6.2 | 8.1 | 2.6 |
| 81.4 to 83.7 | 1.5 | 7.5 | 19.4 | 32.5 | 50.7 | 16.2 |
| 83.7 to 85.9 | 1.2 | 6.6 | 16.0 | 25.5 | 43.9 | 12.7 |
| 85.9 to 88.2 | 1.0 | 4.1 | 10.3 | 18.6 | 29.4 | 8.4 |

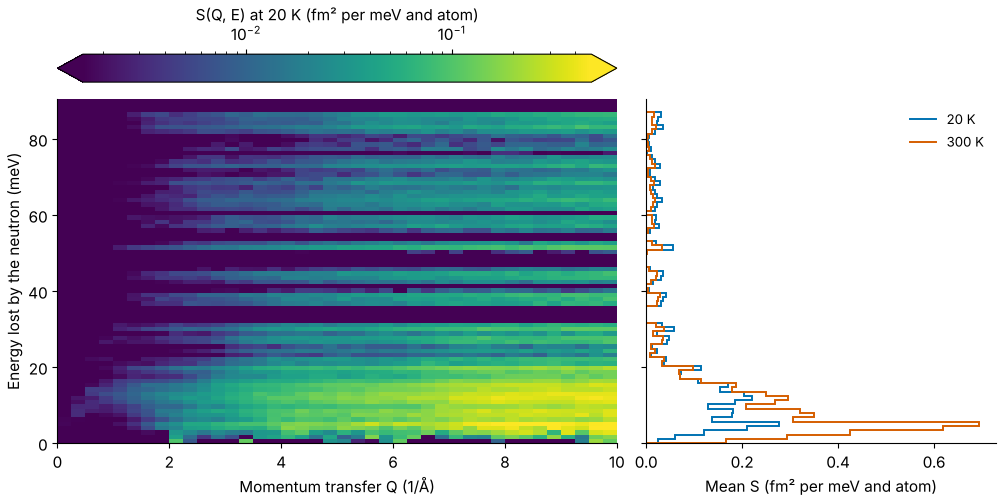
The coherent one-phonon scattering by a powder of S73 at 20 K (left, on a logarithmic scale), and its mean over Q from 2 to 10 1/Å at two temperatures (right). The speckle comes from sampling 100 vectors in each shell of Q.

These are the peaks of the mean spectrum at 20 K. A peak is a bin, 1.13 meV wide, that stands over three combined standard errors above the dip between it and any higher one. The search starts after the first bin that lies wholly above 0.1 THz, and at most the ten highest are listed.

| Energy (meV) | THz | S (fm² per meV and atom) | Standard error of S over ten batches of directions |
| --- | --- | --- | --- |
| 5.1 | 1.23 | 0.2767 | ±0.0061 |
| 8.5 | 2.05 | 0.1808 | ±0.0047 |
| 11.9 | 2.87 | 0.2197 | ±0.0041 |
| 15.3 | 3.69 | 0.1697 | ±0.0029 |
| 19.8 | 4.78 | 0.1143 | ±0.0021 |
| 27.7 | 6.70 | 0.0477 | ±0.0007 |
| 30.0 | 7.24 | 0.0587 | ±0.0014 |
| 39.0 | 9.43 | 0.0420 | ±0.0013 |
| 51.4 | 12.44 | 0.0566 | ±0.0008 |
| 83.1 | 20.09 | 0.0360 | ±0.0008 |

## Limits

The bars cover the sampling alone. Incoherent scattering, absorption, scattering by several phonons and the modes' widths are left out, as is which Q and E an instrument can reach. For these phonons DFT's structure of S73 was relaxed afresh in the learned potential, which changed it by 5.0% in volume and up to 0.32 Å in an atom's place. The phonons are those of the result, which can differ from the search's structure too. As relaxed in the potential, S73 has only the symmetry P1 within the tolerance used, so tensors' entries that DFT's Cc forbids, and small differences between its equal sites, shouldn't be trusted. No separate long-range electric term is added to the phonons, so the splitting of longitudinal from transverse optical modes is missing at Γ and rough near it. The potential has no spins, and magnetic scattering is left out.
